# The vibrations of Nb5Ag3Cl28

The nominal charges in Nb5Ag3Cl28 are Nb +5, Ag +1 and Cl -1. These are the harmonic vibrations of its low states, in a learned interatomic potential.

## S1, at 0.0 meV/atom

Harmonic phonons, in a supercell of 72 atoms: the mean frequency is 5.21 THz and the highest 13.10 THz.
This small supercell only interpolates most wave vectors, so imaginary modes in it are weak evidence of instability. They came out at q = (0, 0.5, 0), 1.59i THz (its cell is too large to follow); q = (0, 0.5, 0.5), 1.55i THz (its cell is too large to follow); q = (0.5, 0, 0), 1.10i THz (its cell is too large to follow); q = (0.5, 0, 0.5), 1.06i THz (its cell is too large to follow).
On the mesh, 2.2% of the modes came out below 0.3i THz. Imaginary modes count as real in what follows.
The zero-point energy is 32.5 meV/atom. The vibrational free energy is -33.5 meV/atom at 300 K and -365.0 at 900 K, with entropies of 4.55 and 7.74 k per atom.

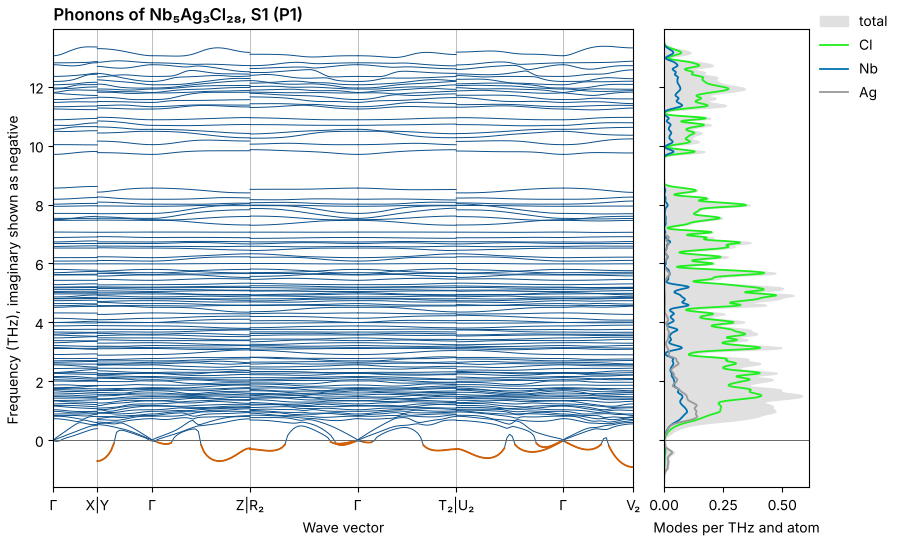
The phonon dispersion of S1, the lowest state, and its density of states by element, from finite displacements in a supercell of 576 atoms in the learned potential, with no splitting of longitudinal and transverse optical modes at Γ. Branches fall to 0.92i THz, and 0.6% of all modes lie below 0.3i THz, so it is dynamically unstable. The top tenth of the frequency range, which ends near 13.4 THz, is 72% Cl and 28% Nb by kinetic energy.

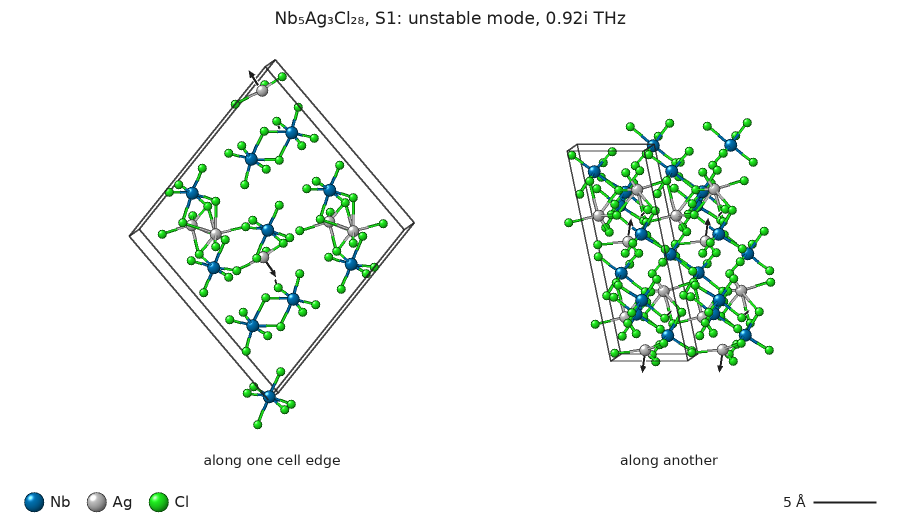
The softest mode of S1 among the wave vectors that the supercell holds, 0.92i THz at q = (0, 0.5, 0.5) in the primitive cell's axes, which is 85% Ag and 12% Cl by kinetic energy. Moved along it and relaxed, the structure gained nothing. The arrows give the atoms' displacements, much enlarged and seen along two edges of the cell. Those under 15% of the largest are left out.

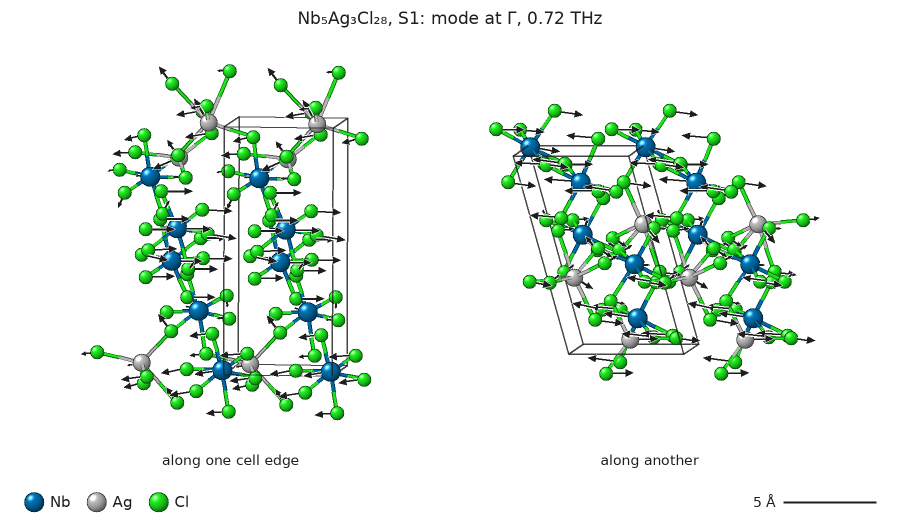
The lowest optical mode at Γ, in S1: 0.72 THz (24 cm⁻¹). By kinetic energy it is 55% Cl, 26% Nb and 19% Ag. The arrows give the atoms' displacements, much enlarged and seen along two edges of the cell. Those under 15% of the largest are left out.

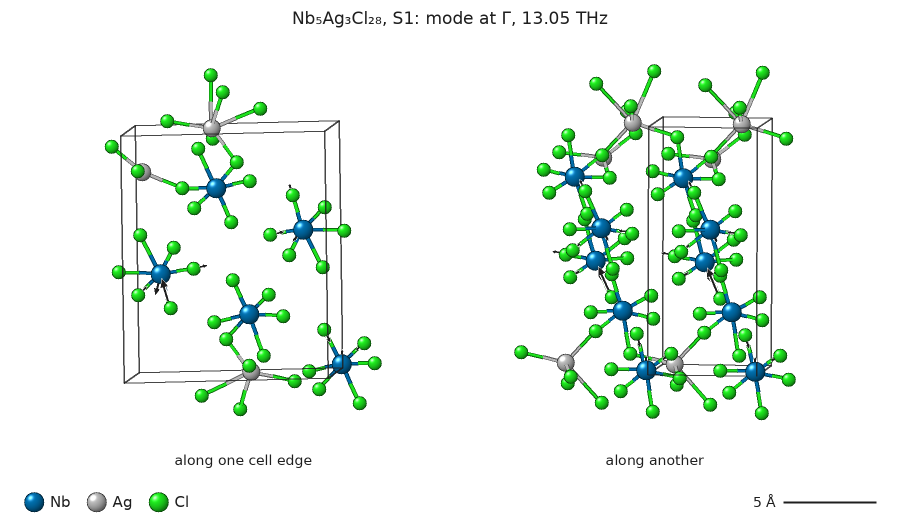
The highest mode at Γ, in S1: 13.05 THz (435 cm⁻¹). By kinetic energy it is 66% Cl and 33% Nb. The arrows give the atoms' displacements, much enlarged and seen along two edges of the cell. Those under 15% of the largest are left out.

## S2, at 0.0 meV/atom

Harmonic phonons, in a supercell of 72 atoms: the mean frequency is 5.21 THz and the highest 13.07 THz.
This small supercell only interpolates most wave vectors, so imaginary modes in it are weak evidence of instability. They came out at q = (0, 0.5, 0), 1.59i THz (its cell is too large to follow); q = (0, 0.5, 0.5), 1.57i THz (its cell is too large to follow); q = (0.5, 0, 0), 1.07i THz (its cell is too large to follow); q = (0.5, 0, 0.5), 1.05i THz (its cell is too large to follow).
On the mesh, 1.8% of the modes came out below 0.3i THz. Imaginary modes count as real in what follows.
The zero-point energy is 32.5 meV/atom. The vibrational free energy is -34.0 meV/atom at 300 K and -366.3 at 900 K, with entropies of 4.56 and 7.75 k per atom.

## S3, at +1.0 meV/atom

Harmonic phonons, in a supercell of 72 atoms: the mean frequency is 5.18 THz and the highest 13.07 THz.
This small supercell only interpolates most wave vectors, so imaginary modes in it are weak evidence of instability. They came out at q = (0.5, 0, 0.5), 1.20i THz (its cell is too large to follow); q = (0.5, 0, 0), 1.18i THz (its cell is too large to follow); q = (0, 0.5, 0.5), 1.16i THz (its cell is too large to follow); q = (0, 0.5, 0), 1.12i THz (its cell is too large to follow).
On the mesh, 2.0% of the modes came out below 0.3i THz. Imaginary modes count as real in what follows.
The zero-point energy is 32.3 meV/atom. The vibrational free energy is -34.8 meV/atom at 300 K and -368.7 at 900 K, with entropies of 4.59 and 7.78 k per atom.

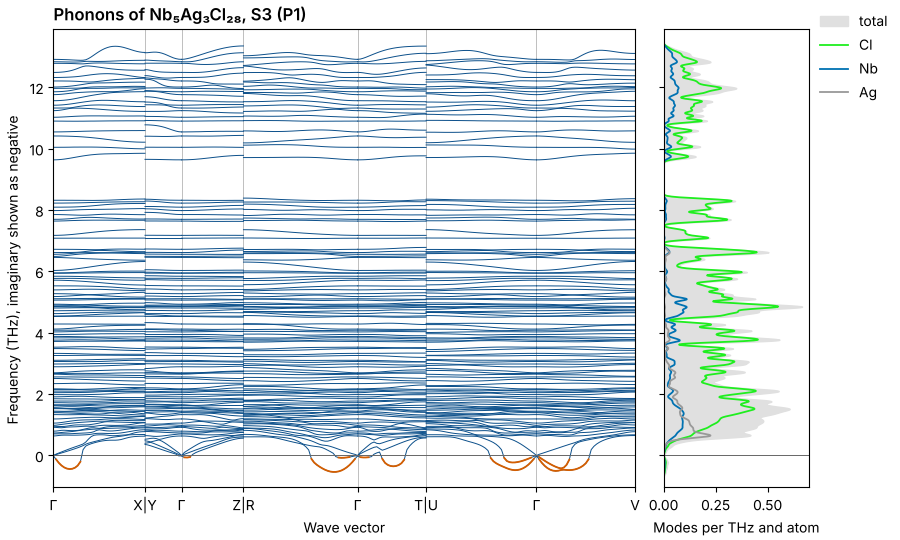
The phonon dispersion of S3, at +1.0 meV/atom, and its density of states by element, from finite displacements in a supercell of 576 atoms in the learned potential, with no splitting of longitudinal and transverse optical modes at Γ. A branch dips to 0.54i THz, but only where it is interpolated: at the wave vectors that the supercell holds, none is imaginary. The search's smaller supercell had given 1.20i THz at q = (0.5, 0, 0.5), which this one doesn't bear out. The top tenth of the frequency range, which ends near 13.4 THz, is 72% Cl and 28% Nb by kinetic energy, and the lowest 15% of the modes are 52% Cl, 29% Ag and 19% Nb.
